# Thermal conductivity of the lattice: Ca2Hf3Se8S24, polymorph S2

The DFT runs are in VASP (r²SCAN+rVV10).

The nominal charges in Ca2Hf3Se8S24 are Ca +2, Hf +4, Se +4 and S -2.

The phonons here are calculated in the learned interatomic potential that was used for the structure search.

Phonons carry heat in two ways. Each mode travels as a particle until it is scattered, which gives κ = Σ c·v·v·τ/V from its heat capacity c, group velocity v and lifetime τ. Where branches lie closer together than their widths, heat also passes between them like a wave. That second part, the coherence, comes from the terms of the Green–Kubo formula that join two different branches at one wave vector, each weighted by a Lorentzian of their difference in frequency with the sum of their widths. It is negligible in simple crystals, but its share grows with temperature, and it can dominate in large or soft cells. Both need the modes' widths, and so the cubic part of the energy.

## Polymorph S2

The structure (37 atoms in the primitive cell) is at rest in the potential, and its harmonic constants come from a supercell of 1813 atoms.

### How anharmonic it is

Six supercells were drawn at each temperature from the harmonic phonons' own distribution of displacements, with zero-point motion and without modes under 0.3 THz. The measure is the rms of the force that the harmonic constants miss, over the rms of the whole force. The test's supercell is smaller than the phonons', and has harmonic constants of its own. Perturbation theory is taken here to be rough where that passes 0.4.

| T (K) | All atoms | S | Ca | Se | Hf |
| --- | --- | --- | --- | --- | --- |
| 100 | 0.182 | 0.180 | 0.186 | 0.207 | 0.148 |
| 300 | 0.276 | 0.268 | 0.301 | 0.343 | 0.198 |
| 600 | 0.389 | 0.390 | 0.411 | 0.418 | 0.326 |

### Third-order force constants

Each atom of the primitive cell was moved by ±0.03 Å along each axis, together with each atom within 6.38 Å of it, in a supercell of 148 atoms. That took 59,004 supercells. From the force F on a third atom, Φ = −[F(+,+) − F(+,−) − F(−,+) + F(−,−)]/(4h²), where h is the step. The constants were kept for the 35,347 ordered sets of three atoms, the first in the primitive cell, that all lie within that range of one another. They should not depend on the order of the three, and averaging over the orders changed them by 0.60%. They should also sum to zero over any one atom, since moving the whole crystal costs nothing. The cut-off breaks that rule slightly, and restoring it changed them by 0.83%.

### Widths

A mode decays into two others, or merges with one, at a rate given by the golden rule, and its width is that rate over 2π. The sum runs over a mesh of 144 wave vectors, of which 76 are distinct, with tetrahedra for the conservation of energy. Natural isotopes add a width that doesn't depend on temperature. Widths here are full widths in THz, and a lifetime is τ = 1/(2π × width). These are the optical modes at Γ. The rule fails for a mode that is wider than its frequency, and overstates the isotopes' width in a flat branch. No separate long-range electric term is added to the phonons, so the splitting of longitudinal from transverse optical modes is missing at Γ and rough near it.

| Mode | THz | Width at 100 K | 300 K | 600 K | From isotopes | Lifetime at 300 K (ps) |
| --- | --- | --- | --- | --- | --- | --- |
| 4 | 0.66 | 0.0141 | 0.0441 | 0.0886 | 0.0001 | 3.60 |
| 5 | 0.84 | 0.0113 | 0.0358 | 0.0720 | 0.0001 | 4.44 |
| 6 | 1.04 | 0.0121 | 0.0386 | 0.0778 | 0.0003 | 4.09 |
| 7 | 1.16 | 0.0131 | 0.0428 | 0.0865 | 0.0002 | 3.70 |
| 8 | 1.26 | 0.0213 | 0.0678 | 0.1366 | 0.0004 | 2.33 |
| 9 | 1.30 | 0.0173 | 0.0558 | 0.1126 | 0.0004 | 2.83 |
| 10 | 1.38 | 0.0183 | 0.0578 | 0.1162 | 0.0002 | 2.75 |
| 11 | 1.46 | 0.0272 | 0.0860 | 0.1731 | 0.0003 | 1.84 |
| 12 | 1.56 | 0.0248 | 0.0778 | 0.1564 | 0.0006 | 2.03 |
| 13 | 1.62 | 0.0326 | 0.1024 | 0.2058 | 0.0004 | 1.55 |
| 14 | 1.68 | 0.0205 | 0.0670 | 0.1353 | 0.0004 | 2.36 |
| 15 | 1.78 | 0.0207 | 0.0687 | 0.1395 | 0.0005 | 2.30 |
| 16 | 1.80 | 0.0292 | 0.0959 | 0.1936 | 0.0004 | 1.65 |
| 17 | 1.95 | 0.0270 | 0.0889 | 0.1796 | 0.0040 | 1.71 |
| 18 | 2.11 | 0.0245 | 0.0769 | 0.1547 | 0.0005 | 2.06 |
| 19 | 2.11 | 0.0356 | 0.1099 | 0.2206 | 0.0006 | 1.44 |
| 20 | 2.20 | 0.0224 | 0.0711 | 0.1431 | 0.0013 | 2.20 |
| 21 | 2.22 | 0.0268 | 0.0869 | 0.1754 | 0.0005 | 1.82 |
| 22 | 2.36 | 0.0279 | 0.0906 | 0.1830 | 0.0008 | 1.74 |
| 23 | 2.40 | 0.0306 | 0.0983 | 0.1981 | 0.0007 | 1.61 |
| 24 | 2.49 | 0.0238 | 0.0773 | 0.1562 | 0.0012 | 2.03 |
| 25 | 2.55 | 0.0302 | 0.0946 | 0.1904 | 0.0013 | 1.66 |
| 26 | 2.58 | 0.0223 | 0.0715 | 0.1441 | 0.0004 | 2.21 |
| 27 | 2.70 | 0.0314 | 0.1034 | 0.2092 | 0.0022 | 1.51 |
| 28 | 2.80 | 0.0465 | 0.1517 | 0.3066 | 0.0016 | 1.04 |
| 29 | 2.86 | 0.0361 | 0.1161 | 0.2343 | 0.0008 | 1.36 |
| 30 | 2.95 | 0.0359 | 0.1122 | 0.2257 | 0.0011 | 1.40 |
| 31 | 3.09 | 0.0391 | 0.1251 | 0.2522 | 0.0010 | 1.26 |
| 32 | 3.14 | 0.0398 | 0.1253 | 0.2521 | 0.0016 | 1.25 |
| 33 | 3.20 | 0.0384 | 0.1238 | 0.2499 | 0.0025 | 1.26 |
| 34 | 3.25 | 0.0330 | 0.1053 | 0.2125 | 0.0020 | 1.48 |
| 35 | 3.33 | 0.0430 | 0.1346 | 0.2709 | 0.0009 | 1.17 |
| 36 | 3.45 | 0.0359 | 0.1158 | 0.2339 | 0.0015 | 1.36 |
| 37 | 3.52 | 0.0504 | 0.1588 | 0.3196 | 0.0013 | 0.994 |
| 38 | 3.57 | 0.0418 | 0.1326 | 0.2671 | 0.0008 | 1.19 |
| 39 | 3.64 | 0.0282 | 0.0935 | 0.1897 | 0.0009 | 1.69 |
| 40 | 3.73 | 0.0350 | 0.1095 | 0.2203 | 0.0023 | 1.42 |
| 41 | 3.80 | 0.0462 | 0.1418 | 0.2847 | 0.0031 | 1.10 |
| 42 | 4.01 | 0.0700 | 0.2277 | 0.4603 | 0.0021 | 0.693 |
| 43 | 4.12 | 0.0368 | 0.1160 | 0.2340 | 0.0109 | 1.25 |
| 44 | 4.20 | 0.0430 | 0.1361 | 0.2744 | 0.0006 | 1.16 |
| 45 | 4.42 | 0.0325 | 0.1129 | 0.2305 | 0.0067 | 1.33 |
| 46 | 4.45 | 0.0473 | 0.1423 | 0.2850 | 0.0122 | 1.03 |
| 47 | 4.49 | 0.0416 | 0.1458 | 0.2986 | 0.0086 | 1.03 |
| 48 | 4.60 | 0.0447 | 0.1391 | 0.2802 | 0.0036 | 1.11 |
| 49 | 4.69 | 0.0398 | 0.1308 | 0.2653 | 0.0175 | 1.07 |
| 50 | 4.79 | 0.0352 | 0.1135 | 0.2296 | 0.0210 | 1.18 |
| 51 | 4.93 | 0.0586 | 0.1807 | 0.3634 | 0.0047 | 0.858 |
| 52 | 4.98 | 0.0650 | 0.1985 | 0.3988 | 0.0022 | 0.793 |
| 53 | 5.41 | 0.0375 | 0.1134 | 0.2274 | 0.0421 | 1.02 |
| 54 | 5.53 | 0.0803 | 0.2379 | 0.4759 | 0.0041 | 0.658 |
| 55 | 5.80 | 0.0676 | 0.2054 | 0.4129 | 0.0046 | 0.758 |
| 56 | 5.83 | 0.0748 | 0.2460 | 0.5028 | 0.0056 | 0.633 |
| 57 | 6.08 | 0.0483 | 0.1454 | 0.2919 | 0.0038 | 1.07 |
| 58 | 6.21 | 0.0648 | 0.2020 | 0.4076 | 0.0007 | 0.785 |
| 59 | 6.31 | 0.0479 | 0.1589 | 0.3257 | 0.0361 | 0.816 |
| 60 | 6.37 | 0.0415 | 0.1328 | 0.2712 | 0.0097 | 1.12 |
| 61 | 6.52 | 0.0372 | 0.1216 | 0.2469 | 0.0326 | 1.03 |
| 62 | 6.69 | 0.0349 | 0.1055 | 0.2121 | 0.0145 | 1.33 |
| 63 | 6.81 | 0.0661 | 0.2542 | 0.5360 | 0.0097 | 0.603 |
| 64 | 6.92 | 0.0768 | 0.2284 | 0.4597 | 0.0075 | 0.675 |
| 65 | 6.98 | 0.0539 | 0.1615 | 0.3252 | 0.0020 | 0.974 |
| 66 | 7.11 | 0.0534 | 0.1577 | 0.3163 | 0.0187 | 0.902 |
| 67 | 7.19 | 0.0188 | 0.0572 | 0.1152 | 0.0284 | 1.86 |
| 68 | 7.26 | 0.0438 | 0.1288 | 0.2582 | 0.0065 | 1.18 |
| 69 | 7.34 | 0.0321 | 0.0980 | 0.1986 | 0.0083 | 1.50 |
| 70 | 7.48 | 0.0371 | 0.1083 | 0.2172 | 0.0277 | 1.17 |
| 71 | 7.53 | 0.0274 | 0.0842 | 0.1699 | 0.0905 | 0.911 |
| 72 | 7.54 | 0.0337 | 0.0996 | 0.1994 | 0.0003 | 1.59 |
| 73 | 7.57 | 0.0182 | 0.0549 | 0.1104 | 0.0085 | 2.51 |
| 74 | 7.76 | 0.0458 | 0.1316 | 0.2630 | 0.0477 | 0.888 |
| 75 | 7.83 | 0.0668 | 0.2000 | 0.4047 | 0.0245 | 0.709 |
| 76 | 7.99 | 0.0463 | 0.1279 | 0.2550 | 0.0163 | 1.10 |
| 77 | 8.06 | 0.0356 | 0.1052 | 0.2124 | 0.0070 | 1.42 |
| 78 | 8.19 | 0.0595 | 0.1673 | 0.3351 | 0.0100 | 0.897 |
| 79 | 8.33 | 0.0472 | 0.1378 | 0.2772 | 0.0562 | 0.820 |
| 80 | 8.37 | 0.0293 | 0.0811 | 0.1614 | 0.0723 | 1.04 |
| 81 | 8.39 | 0.0420 | 0.1217 | 0.2446 | 0.0117 | 1.19 |
| 82 | 8.54 | 0.0637 | 0.1741 | 0.3468 | 0.0194 | 0.823 |
| 83 | 8.62 | 0.0433 | 0.1186 | 0.2363 | 0.0000 | 1.34 |
| 84 | 8.69 | 0.0355 | 0.0978 | 0.1952 | 0.1039 | 0.789 |
| 85 | 8.75 | 0.0347 | 0.0942 | 0.1872 | 0.0810 | 0.908 |
| 86 | 8.78 | 0.0416 | 0.1276 | 0.2599 | 0.0072 | 1.18 |
| 87 | 8.81 | 0.0347 | 0.1006 | 0.2026 | 0.0410 | 1.12 |
| 88 | 8.94 | 0.0652 | 0.1576 | 0.3077 | 0.1184 | 0.577 |
| 89 | 9.10 | 0.0520 | 0.1293 | 0.2534 | 0.0000 | 1.23 |
| 90 | 9.28 | 0.0440 | 0.1190 | 0.2366 | 0.0000 | 1.34 |
| 91 | 9.61 | 0.0742 | 0.1812 | 0.3541 | 0.1204 | 0.528 |
| 92 | 10.58 | 0.0301 | 0.0767 | 0.1507 | the rule fails | none |
| 93 | 10.89 | 0.0798 | 0.1819 | 0.3517 | 0.0000 | 0.875 |
| 94 | 11.11 | 0.0410 | 0.1026 | 0.2010 | the rule fails | none |
| 95 | 11.13 | 0.0264 | 0.0718 | 0.1421 | the rule fails | none |
| 96 | 11.59 | 0.0285 | 0.0660 | 0.1277 | the rule fails | none |
| 97 | 11.63 | 0.0306 | 0.0786 | 0.1547 | the rule fails | none |
| 98 | 12.09 | 0.0305 | 0.0744 | 0.1460 | the rule fails | none |
| 99 | 12.19 | 0.0238 | 0.0564 | 0.1094 | the rule fails | none |
| 100 | 13.24 | 0.0345 | 0.0712 | 0.1355 | the rule fails | none |
| 101 | 13.45 | 0.0223 | 0.0447 | 0.0846 | the rule fails | none |
| 102 | 13.67 | 0.1498 | 0.2868 | 0.5382 | the rule fails | none |
| 103 | 14.40 | 0.0233 | 0.0436 | 0.0813 | the rule fails | none |
| 104 | 14.52 | 0.0761 | 0.1388 | 0.2576 | the rule fails | none |
| 105 | 14.69 | 0.0255 | 0.0520 | 0.0985 | the rule fails | none |
| 106 | 14.96 | 0.0453 | 0.0870 | 0.1629 | 0.0000 | 1.83 |
| 107 | 15.20 | 0.0452 | 0.0801 | 0.1477 | the rule fails | none |
| 108 | 15.30 | 0.0141 | 0.0305 | 0.0583 | the rule fails | none |
| 109 | 15.45 | 0.0318 | 0.0606 | 0.1130 | the rule fails | none |
| 110 | 15.69 | 0.0256 | 0.0450 | 0.0827 | the rule fails | none |
| 111 | 15.91 | 0.0139 | 0.0249 | 0.0460 | the rule fails | none |

Over the whole mesh at 300 K, with the branches numbered by frequency and the means weighted by heat capacity:

| Branch | Mean THz | Heat capacity (kJ/(m³ K)) | Mean speed (km/s) | Mean width (THz) | Particle conductivity (mW/(m K)) |
| --- | --- | --- | --- | --- | --- |
| 1 | 0.54 | 14.9 | 0.691 | 0.0287 | 30.1 |
| 2 | 0.64 | 14.9 | 0.646 | 0.0310 | 37.8 |
| 3 | 0.76 | 14.9 | 0.553 | 0.0333 | 19.0 |
| 4 | 0.87 | 15.0 | 0.481 | 0.0367 | 8.5 |
| 5 | 0.96 | 15.0 | 0.455 | 0.0382 | 7.1 |
| 6 | 1.07 | 15.0 | 0.400 | 0.0440 | 3.9 |
| 7 | 1.17 | 15.0 | 0.395 | 0.0479 | 3.2 |
| 8 | 1.26 | 15.0 | 0.288 | 0.0540 | 1.6 |
| 9 | 1.33 | 14.9 | 0.252 | 0.0607 | 1.1 |
| 10 | 1.42 | 14.9 | 0.223 | 0.0654 | 0.8 |
| 11 | 1.49 | 14.9 | 0.250 | 0.0715 | 0.9 |
| 12 | 1.55 | 14.9 | 0.281 | 0.0724 | 1.2 |
| 13 | 1.63 | 14.9 | 0.317 | 0.0702 | 1.4 |
| 14 | 1.70 | 14.9 | 0.341 | 0.0707 | 1.7 |
| 15 | 1.79 | 14.9 | 0.247 | 0.0749 | 0.8 |
| 16 | 1.85 | 14.9 | 0.234 | 0.0786 | 0.7 |
| 17 | 1.94 | 14.9 | 0.251 | 0.0823 | 0.8 |
| 18 | 2.03 | 14.9 | 0.281 | 0.0849 | 1.0 |
| 19 | 2.11 | 14.9 | 0.219 | 0.0833 | 0.6 |
| 20 | 2.19 | 14.9 | 0.177 | 0.0833 | 0.4 |
| 21 | 2.26 | 14.8 | 0.214 | 0.0921 | 0.6 |
| 22 | 2.36 | 14.8 | 0.250 | 0.0912 | 0.7 |
| 23 | 2.42 | 14.8 | 0.180 | 0.0940 | 0.4 |
| 24 | 2.49 | 14.8 | 0.194 | 0.0895 | 0.4 |
| 25 | 2.54 | 14.8 | 0.169 | 0.0951 | 0.3 |
| 26 | 2.61 | 14.8 | 0.196 | 0.0959 | 0.4 |
| 27 | 2.70 | 14.8 | 0.200 | 0.0970 | 0.4 |
| 28 | 2.79 | 14.8 | 0.169 | 0.1183 | 0.3 |
| 29 | 2.87 | 14.7 | 0.197 | 0.1133 | 0.3 |
| 30 | 2.96 | 14.7 | 0.252 | 0.1194 | 0.5 |
| 31 | 3.04 | 14.7 | 0.247 | 0.1126 | 0.5 |
| 32 | 3.12 | 14.7 | 0.228 | 0.1199 | 0.4 |
| 33 | 3.18 | 14.7 | 0.163 | 0.1253 | 0.2 |
| 34 | 3.28 | 14.7 | 0.340 | 0.1165 | 1.3 |
| 35 | 3.37 | 14.6 | 0.237 | 0.1132 | 0.5 |
| 36 | 3.45 | 14.6 | 0.181 | 0.1215 | 0.3 |
| 37 | 3.54 | 14.6 | 0.179 | 0.1328 | 0.3 |
| 38 | 3.62 | 14.6 | 0.194 | 0.1238 | 0.3 |
| 39 | 3.68 | 14.6 | 0.220 | 0.1181 | 0.4 |
| 40 | 3.79 | 14.6 | 0.277 | 0.1497 | 0.6 |
| 41 | 3.90 | 14.5 | 0.262 | 0.1529 | 0.4 |
| 42 | 3.99 | 14.5 | 0.228 | 0.1988 | 0.3 |
| 43 | 4.14 | 14.5 | 0.141 | 0.1111 | 0.2 |
| 44 | 4.27 | 14.4 | 0.148 | 0.1379 | 0.1 |
| 45 | 4.39 | 14.4 | 0.114 | 0.1299 | 0.1 |
| 46 | 4.44 | 14.4 | 0.106 | 0.1337 | 0.1 |
| 47 | 4.48 | 14.4 | 0.121 | 0.1750 | 0.1 |
| 48 | 4.62 | 14.3 | 0.195 | 0.1563 | 0.3 |
| 49 | 4.70 | 14.3 | 0.124 | 0.1521 | 0.1 |
| 50 | 4.79 | 14.3 | 0.180 | 0.1227 | 0.3 |
| 51 | 4.94 | 14.2 | 0.185 | 0.1687 | 0.3 |
| 52 | 5.01 | 14.2 | 0.181 | 0.1960 | 0.3 |
| 53 | 5.39 | 14.1 | 0.164 | 0.1562 | 0.2 |
| 54 | 5.52 | 14.1 | 0.407 | 0.1964 | 1.4 |
| 55 | 5.73 | 14.0 | 0.218 | 0.2301 | 0.2 |
| 56 | 5.83 | 14.0 | 0.288 | 0.2257 | 0.4 |
| 57 | 6.00 | 13.9 | 0.382 | 0.1978 | 0.7 |
| 58 | 6.15 | 13.9 | 0.146 | 0.1803 | 0.1 |
| 59 | 6.33 | 13.8 | 0.092 | 0.1818 | 0.0 |
| 60 | 6.41 | 13.8 | 0.117 | 0.1613 | 0.1 |
| 61 | 6.50 | 13.7 | 0.069 | 0.1986 | 0.0 |
| 62 | 6.69 | 13.7 | 0.243 | 0.1728 | 0.3 |
| 63 | 6.76 | 13.6 | 0.182 | 0.1814 | 0.2 |
| 64 | 6.89 | 13.6 | 0.186 | 0.1780 | 0.2 |
| 65 | 7.01 | 13.5 | 0.104 | 0.1797 | 0.1 |
| 66 | 7.10 | 13.5 | 0.109 | 0.1522 | 0.1 |
| 67 | 7.20 | 13.5 | 0.035 | 0.4763 | 0.0 |
| 68 | 7.24 | 13.4 | 0.166 | 0.1723 | 0.2 |
| 69 | 7.36 | 13.4 | 0.099 | 0.1301 | 0.1 |
| 70 | 7.47 | 13.3 | 0.093 | 0.1506 | 0.1 |
| 71 | 7.52 | 13.3 | 0.075 | 0.1747 | 0.0 |
| 72 | 7.55 | 13.3 | 0.056 | 0.2853 | 0.0 |
| 73 | 7.58 | 13.3 | 0.052 | 0.4808 | 0.0 |
| 74 | 7.77 | 13.2 | 0.102 | 0.1802 | 0.1 |
| 75 | 7.85 | 13.2 | 0.140 | 0.1930 | 0.1 |
| 76 | 8.02 | 13.1 | 0.170 | 0.1445 | 0.2 |
| 77 | 8.11 | 13.1 | 0.150 | 0.1630 | 0.1 |
| 78 | 8.21 | 13.0 | 0.114 | 0.1698 | 0.1 |
| 79 | 8.31 | 13.0 | 0.144 | 0.1602 | 0.1 |
| 80 | 8.35 | 13.0 | 0.076 | 0.5861 | 0.0 |
| 81 | 8.41 | 12.9 | 0.227 | 0.2228 | 0.3 |
| 82 | 8.56 | 12.9 | 0.139 | 0.1755 | 0.1 |
| 83 | 8.63 | 12.8 | 0.062 | 0.1806 | 0.0 |
| 84 | 8.69 | 12.8 | 0.051 | 0.1980 | 0.0 |
| 85 | 8.75 | 12.8 | 0.078 | 0.1712 | 0.0 |
| 86 | 8.80 | 12.8 | 0.110 | 0.1473 | 0.1 |
| 87 | 8.85 | 12.7 | 0.101 | 0.1960 | 0.1 |
| 88 | 8.95 | 12.7 | 0.087 | 0.2855 | 0.0 |
| 89 | 9.13 | 12.6 | 0.074 | 0.1631 | 0.0 |
| 90 | 9.39 | 12.5 | 0.261 | 0.1836 | 0.4 |
| 91 | 9.63 | 12.4 | 0.123 | 0.3123 | 0.0 |
| 92 | 10.59 | 11.9 | 0.027 | the rule fails | 0.0 |
| 93 | 10.98 | 11.7 | 0.250 | 0.2870 | 0.2 |
| 94 | 11.11 | 11.6 | 0.020 | the rule fails | 0.0 |
| 95 | 11.13 | 11.6 | 0.025 | the rule fails | 0.0 |
| 96 | 11.59 | 11.4 | 0.009 | the rule fails | 0.0 |
| 97 | 11.64 | 11.3 | 0.018 | the rule fails | 0.0 |
| 98 | 12.08 | 11.1 | 0.015 | the rule fails | 0.0 |
| 99 | 12.19 | 11.0 | 0.014 | the rule fails | 0.0 |
| 100 | 13.24 | 10.5 | 0.045 | the rule fails | 0.0 |
| 101 | 13.46 | 10.3 | 0.024 | the rule fails | 0.0 |
| 102 | 13.67 | 10.2 | 0.013 | the rule fails | 0.0 |
| 103 | 14.41 | 9.8 | 0.012 | the rule fails | 0.0 |
| 104 | 14.52 | 9.8 | 0.020 | the rule fails | 0.0 |
| 105 | 14.70 | 9.7 | 0.034 | the rule fails | 0.0 |
| 106 | 14.98 | 9.5 | 0.042 | 0.6908 | 0.0 |
| 107 | 15.21 | 9.4 | 0.018 | the rule fails | 0.0 |
| 108 | 15.31 | 9.3 | 0.010 | the rule fails | 0.0 |
| 109 | 15.45 | 9.2 | 0.031 | the rule fails | 0.0 |
| 110 | 15.69 | 9.1 | 0.029 | the rule fails | 0.0 |
| 111 | 15.92 | 9.0 | 0.010 | the rule fails | 0.0 |

The heat capacity comes to 1.49 MJ/(m³ K), and the last column to 0.141 W/(m K). The mean mode moves at 0.19 km/s and has a width of 0.42 THz, against a mean spacing between branches of 15.92/111 = 0.14 THz. Weighted by the particle conductivity, the median speed is 1.11 km/s, the median lifetime 6.4 ps and the median mean free path 7.1 nm.

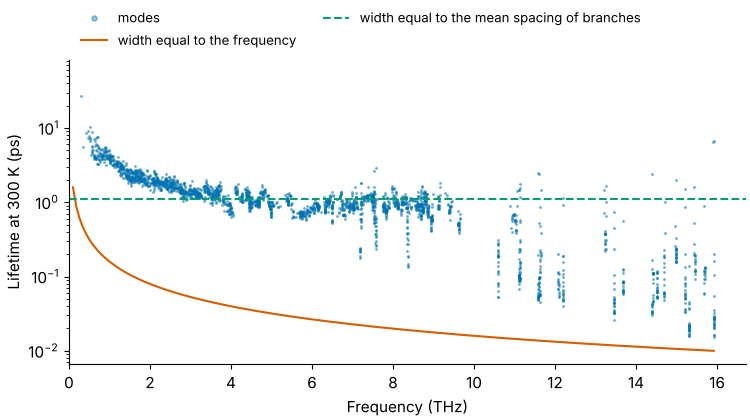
The lifetimes at 300 K of 2,500 modes of S2, picked at random from the mesh's distinct wave vectors. Modes below the dashed line overlap their neighbours, as do some above it where branches crowd. Below the solid line a mode would hardly oscillate, and none of those drawn lies there. The short lifetimes in flat branches from 10.6 THz up are probably artefacts of the rule for isotopes, which fails there.

### The conductivity

Conductivities are in W/(m K). x, y and z are the Cartesian axes in which the conventional cell's unit vectors are a = (1.000, 0.000, 0.000), b = (0.267, 0.964, 0.000), c = (0.008, 0.220, 0.976).

| T (K) | xx | yy | zz | yz | xz | xy | Mean as particles | Mean between branches | Mean in total | Width ÷ frequency, capped at 100%, mean by heat capacity |
| --- | --- | --- | --- | --- | --- | --- | --- | --- | --- | --- |
| 50 | 0.954 | 1.080 | 0.871 | −0.025 | −0.097 | 0.062 | 0.913 | 0.056 | 0.968 | 0.6% |
| 100 | 0.546 | 0.608 | 0.460 | −0.009 | −0.061 | 0.024 | 0.427 | 0.111 | 0.538 | 1.1% |
| 150 | 0.442 | 0.484 | 0.360 | −0.003 | −0.054 | 0.016 | 0.282 | 0.147 | 0.429 | 1.5% |
| 200 | 0.396 | 0.428 | 0.320 | 0.000 | −0.051 | 0.014 | 0.211 | 0.170 | 0.381 | 1.9% |
| 300 | 0.355 | 0.377 | 0.289 | 0.003 | −0.050 | 0.012 | 0.141 | 0.200 | 0.341 | 2.7% |
| 400 | 0.338 | 0.354 | 0.281 | 0.005 | −0.051 | 0.012 | 0.105 | 0.219 | 0.324 | 3.6% |
| 500 | 0.330 | 0.343 | 0.280 | 0.006 | −0.051 | 0.012 | 0.084 | 0.233 | 0.318 | 4.4% |
| 600 | 0.326 | 0.336 | 0.282 | 0.007 | −0.052 | 0.011 | 0.070 | 0.244 | 0.315 | 5.3% |
| 750 | 0.325 | 0.332 | 0.287 | 0.008 | −0.054 | 0.011 | 0.056 | 0.258 | 0.315 | 6.6% |
| 900 | 0.325 | 0.331 | 0.294 | 0.009 | −0.055 | 0.011 | 0.047 | 0.270 | 0.317 | 7.9% |

At 300 K the principal values are 0.262, 0.370 and 0.390, and the terms between branches give 59% of the mean. From 300 to 600 K the mean goes as T to the power −0.11, where particles with a classical heat capacity would give −1. The value at 50 K hangs on few modes, and is the least sure.

With the heat capacity C, the mean conductivity gives the diffusivity κ/C, which sets how fast a change of temperature spreads, and the effusivity √(κC), which sets how much heat a surface takes up.

| T (K) | κ (W/(m K)) | C (MJ/(m³ K)) | Diffusivity (mm²/s) | Effusivity (W √s/(m² K)) |
| --- | --- | --- | --- | --- |
| 100 | 0.538 | 0.908 | 0.592 | 700 |
| 300 | 0.341 | 1.49 | 0.229 | 710 |
| 600 | 0.315 | 1.62 | 0.195 | 710 |

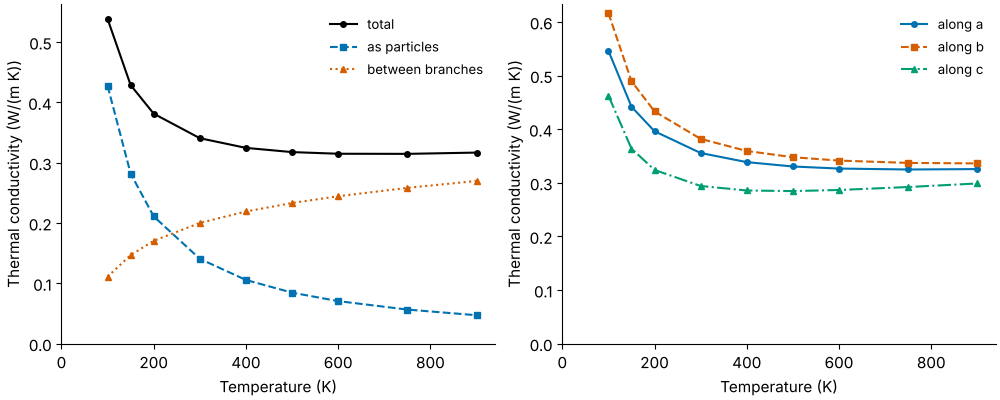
The lattice's thermal conductivity of S2, from the first run (on a mesh, with Lorentzian lines), as the mean over directions with its two parts (left), and in total along the conventional cell's axes (right).

### Which phonons carry it

| Frequency (THz) | Particle conductivity at 300 K (mW/(m K)) |
| --- | --- |
| 0.00 to 0.80 | 89.0 |
| 0.80 to 1.59 | 26.2 |
| 1.59 to 2.39 | 8.4 |
| 2.39 to 3.18 | 4.2 |
| 3.18 to 3.98 | 4.3 |
| 3.98 to 4.78 | 1.3 |
| 4.78 to 5.57 | 2.2 |
| 5.57 to 6.37 | 1.6 |
| 6.37 to 7.16 | 0.9 |
| 7.16 to 7.96 | 0.5 |
| 7.96 to 8.76 | 1.0 |
| 8.76 to 9.55 | 0.6 |
| 9.55 to 10.35 | 0.0 |
| 10.35 to 11.14 | 0.2 |
| 11.14 to 11.94 | 0.0 |
| 11.94 to 12.74 | 0.0 |
| 12.74 to 13.53 | 0.0 |
| 13.53 to 14.33 | 0.0 |
| 14.33 to 15.12 | 0.0 |
| 15.12 to 15.92 | 0.0 |

| Mean free path up to (nm) | Share of the particle conductivity |
| --- | --- |
| 0.12 | 0.5% |
| 0.24 | 2.6% |
| 0.48 | 8.6% |
| 0.96 | 17.1% |
| 1.9 | 26.5% |
| 3.9 | 37.3% |
| 7.7 | 52.2% |
| 15 | 66.1% |
| 31 | 81.3% |

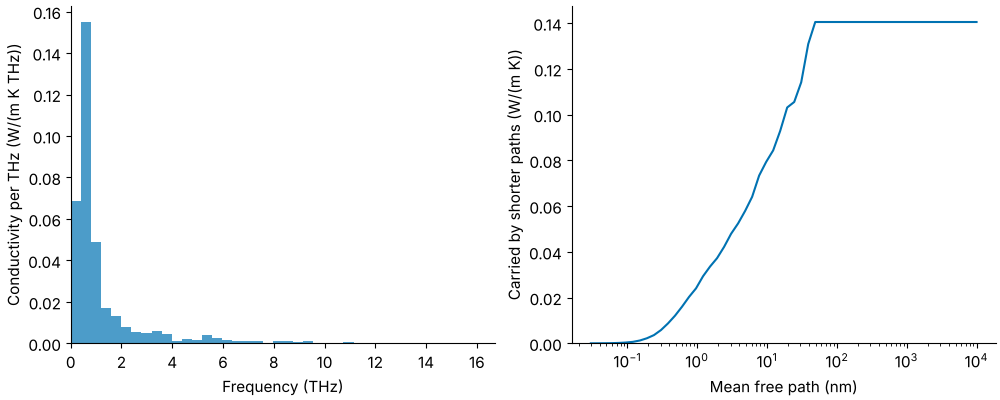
Which phonons of S2 carry the particle part of the conductivity at 300 K, by frequency (left) and accumulated over mean free path (right). Half of it comes from under 0.6 THz, and half from paths shorter than 7.1 nm.

Walls a distance L apart add a rate of about v/L to each mode. This is the mean conductivity with them, taking the terms between branches as unchanged, beside that of an isotopically pure crystal.

| T (K) | Large crystal | L = 10 nm | L = 30 nm | L = 100 nm | L = 1,000 nm | No isotopes |
| --- | --- | --- | --- | --- | --- | --- |
| 100 | 0.538 | 0.267 | 0.345 | 0.430 | 0.520 | 0.544 |
| 300 | 0.341 | 0.282 | 0.306 | 0.326 | 0.339 | 0.342 |
| 600 | 0.315 | 0.294 | 0.304 | 0.311 | 0.314 | 0.315 |

### Convergence

At 300 K, as means over directions in W/(m K):

| Run | Wave vectors | Range of the constants (Å) | As particles | Between branches | Total |
| --- | --- | --- | --- | --- | --- |
| Main | 144 | 6.38 | 0.141 | 0.200 | 0.341 |
| Coarser mesh | 60 | 6.38 | 0.118 | 0.198 | 0.316 |
| Coarser mesh and shorter range | 60 | 5.23 | 0.145 | 0.193 | 0.338 |

The bar below also uses the test against r²SCAN+rVV10 that was made for the thermal expansion, in which the potential's harmonic forces were 1.06 times DFT's, and its anharmonic ones 1.01 times.

The runs' differences give an error bar on the mean at 300 K. Where the finer mesh gives more, what a mesh misses is taken to go as its spacing. The particle part goes as the harmonic constants to the power 3.5, over the square of the cubic ones, and the coherence roughly as the root of the harmonic ones. Scaling each set to match DFT's forces gives the last two rows.

| Source | Arithmetic | Change (W/(m K)) |
| --- | --- | --- |
| Mesh, carried on to an endless one | (0.341 − 0.316)/(∛(144/60) − 1) | 0.074 |
| Range of the constants | 0.338 − 0.316 | 0.022 |
| The potential against DFT, in the particle part | 0.141 × (1.01²/1.06^3.5 − 1) | −0.024 |
| The potential against DFT, in the coherence | 0.200 × (1/√1.06 − 1) | −0.006 |

The root of the sum of their squares is 0.081 W/(m K).

A finite mesh misses the longest sound waves, and relaxation times treat collisions that keep the crystal momentum as if they resisted the flow. Both tend to make the value too low, and leaving out four-phonon scattering and defects makes it too high.

## The polymorph's values

At 300 K the mean is 0.34 ± 0.08 W/(m K). That bar is the mean's alone, and covers the mesh and the range of the third-order constants, and the potential's difference from DFT. It doesn't cover the harmonic supercell's size, four-phonon scattering, the shift of frequencies with temperature or defects, which may matter more.

At 300 K S2 conducts 0.355, 0.382 and 0.294 W/(m K) along its conventional axes a, b and c. Half of its particle part comes from mean free paths under 7.1 nm, and grains of 30 nm would bring the mean down to 0.306 W/(m K).

The formula for the coherence counts beating within one layer, chain or molecular unit as flow, even where no force joins that unit to the next. So it can overstate the conductivity across weak bonds, and with it the mean, which the bar doesn't cover. For Se in S2 42% of the rms force isn't harmonic at 600 K, so that element's motion is rough from there. No separate long-range electric term is added to the phonons, so the splitting of longitudinal from transverse optical modes is missing at Γ and rough near it. The values are for a perfect crystal, and assume that the phase survives at each temperature.




Further known sources of error: the mesh of k-points or wave vectors; a numerical error that none of the above covers.